# Growing a film: the amorphous limit and substrates: KRbNb3TlO9, polymorph F2

The nominal charges in KRbNb3TlO9 are K +1, Rb +1, Nb +5, Tl +1 and O -2.

Five copies of S1, of 105 atoms each, were melted in the learned potential at 3200 K, which is superheated and no melting point, and held there for 8 ps. Each liquid was relaxed as it stood, and also cooled from 2400 to 640 K at 55 K/ps and then relaxed.

To melt it, the crystal was expanded and heated in steps. The slowest element's mean square displacement in each step, as the median of the five, and then in each held liquid over its second half:
```
1200 K  0.16 Å²
1600 K  0.48 Å²
2000 K  1.58 Å²
2500 K  4.63 Å²
3200 K  8.40 Å²
in the liquids: 10.2 9.9 9.3 11.5 9.8 Å²
```

Energies in meV/atom at 0 K. Strongest Bragg peak (S1 has 1.00; above 0.5 not counted as a glass). Share of the nominal anions bonded to another one.
```
melt  quench   E - E(S1)  V/V(S1)  Bragg peak  paired anions
   1  at once     +114.9     1.27        0.18           0.00
   2  at once     +135.7     1.22        0.15           0.00
   3  at once     +124.5     1.20        0.16           0.00
   4  at once     +127.5     1.22        0.14           0.00
   5  at once     +103.7     1.22        0.20           0.00
   1  cooled       +93.1     1.27        0.16           0.00
   2  cooled      +101.1     1.26        0.12           0.00
   3  cooled       +96.2     1.28        0.20           0.00
   4  cooled      +105.5     1.30        0.18           0.00
   5  cooled      +105.4     1.31        0.15           0.00
at once: 5 glasses, lowest +103.7, mean +121.3, standard deviation 12.3
cooled: 5 glasses, lowest +93.1, mean +100.3, standard deviation 5.5
```

The samples are small and were cooled in picoseconds, so a real amorphous film would lie lower, and the limit is an upper bound. The standard deviation is between melts, and leaves out the error of the potential. Only lattices were compared, with nothing calculated of the interface or of reactions at it. Matches in large cells often arise by chance.

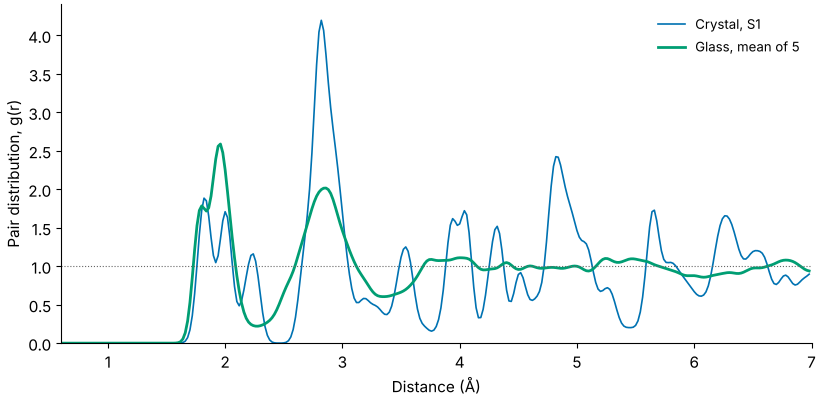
The pair distribution of all atoms in S1 and in the cooled glasses, broadened by 0.05 Å.

Each close polymorph's matches follow. Planes are indexed in the conventional cell on the first line, and a positive strain stretches the film.

```
F2: Pm-3m, a b c 4.056 4.056 4.056, angles 90.0 90.0 90.0, from DFT, at this ordering's positions with shared sites taken as one
substrate  face        film plane  cells, film:substrate  area (Å²)  film's strains (%)
Ge         (0 0 1)     (1 0 0)                       1:1       16.0  -1.43 -1.43
GaAs       (0 0 1)     (1 0 0)                       1:1       16.0  -1.51 -1.51
KTaO3      (0 0 1)     (1 0 0)                       1:1       15.9  -1.83 -1.83
LiF        (0 0 1)     (1 0 0)                       1:2       15.8  -1.95 -1.95
InP        (0 0 1)     (1 0 0)                       1:1       17.3  +2.62 +2.62
ZnO        (0 0 0 1)   (1 1 1)                       1:3       27.1  -2.44 -2.44
substrates that match: 9 of 29, the first 6 shown
```

```
F1: Pm, a b c 4.052 3.939 13.809, angles 90.0 95.8 90.0, from DFT, at this ordering's positions with shared sites taken as one
substrate  face        film plane  cells, film:substrate  area (Å²)  film's strains (%)
GaAs       (0 0 1)     (0 0 1)                       1:1       16.0  +1.40 -1.40
Ge         (0 0 1)     (0 0 1)                       1:1       16.0  +1.49 -1.32
KTaO3      (0 0 1)     (0 0 1)                       1:1       15.9  +1.08 -1.72
LiF        (0 0 1)     (0 0 1)                       1:2       15.8  +0.96 -1.84
MgAl2O4    (0 0 1)     (0 0 1)                       2:1       32.5  +2.35 -0.48
NaCl       (0 0 1)     (1 0 0)                       2:7      107.9  -0.36 -0.51
substrates that match: 12 of 29, the first 6 shown
```

```
S1464: P1, a b c 9.570 9.883 11.508, angles 102.3 94.2 113.0, from DFT
substrate  face        film plane  cells, film:substrate  area (Å²)  film's strains (%)
AlN        (0 0 0 1)   (1 -1 0)                     1:14      116.6  +0.73 -2.95
substrates that match: 1 of 29
```

```
S1401: P1, a b c 9.961 10.057 10.352, angles 87.9 75.5 80.7, from DFT
substrate  face        film plane  cells, film:substrate  area (Å²)  film's strains (%)
Au         (1 1 1)     (0 1 0)                      1:14      102.1  +1.71 +0.53
MgO        (1 1 0)     (0 0 1)                       1:8       99.2  +2.00 -1.69
CaF2       (1 1 1)     (0 0 1)                       1:8      101.5  +2.39 +0.25
Si         (1 1 1)     (0 0 1)                       1:8      102.3  +2.80 +0.66
TiO2       (0 0 1)     (1 0 0)                       1:5      105.0  +2.81 -1.83
LiF        (0 0 1)     (1 0 0)                      1:13      102.8  +1.73 -2.86
substrates that match: 7 of 29, the first 6 shown
```

```
S1475: P1, a b c 5.457 6.881 12.878, angles 88.5 77.8 89.8, from DFT
substrate  face        film plane  cells, film:substrate  area (Å²)  film's strains (%)
SiC        (0 0 0 1)   (0 1 1)                       1:9       73.6  -2.37 -2.56
SrTiO3     (1 1 1)     (0 1 1)                       1:3       78.9  +1.05 +0.86
AlN        (0 0 0 1)   (0 1 1)                       1:9       75.0  -1.50 -1.69
Pt         (1 1 1)     (0 1 -1)                     1:12       80.2  +1.82 -0.43
LaAlO3     (0 0 0 1)   (0 1 1)                       1:3       74.4  -1.88 -2.07
NaCl       (0 0 1)     (0 1 1)                       1:5       77.0  +1.74 -2.20
substrates that match: 7 of 29, the first 6 shown
```

```
S1473: P1, a b c 5.458 8.799 10.318, angles 82.3 74.7 90.0, from DFT
substrate  face        film plane  cells, film:substrate  area (Å²)  film's strains (%)
SiC        (0 0 0 1)   (0 1 -1)                      1:9       73.6  -2.35 -2.45
SrTiO3     (1 1 1)     (0 1 -1)                      1:3       78.9  +1.08 +0.97
AlN        (0 0 0 1)   (0 1 -1)                      1:9       75.0  -1.48 -1.58
Pt         (1 1 1)     (0 1 -1)                     1:12       80.2  +1.90 +1.79
LaAlO3     (0 0 0 1)   (0 1 -1)                      1:3       74.4  -1.86 -1.96
NaCl       (0 0 1)     (0 1 -1)                      1:5       77.0  +1.70 -2.03
substrates that match: 8 of 29, the first 6 shown
```

```
S1479: P1, a b c 9.453 9.454 12.626, angles 97.3 97.1 120.0, from DFT
substrate  face        film plane  cells, film:substrate  area (Å²)  film's strains (%)
SiC        (0 0 0 1)   (0 0 1)                       1:9       73.6  -2.45 -2.46
Al2O3      (0 0 0 1)   (0 0 1)                       1:4       78.1  +0.49 +0.47
SrTiO3     (1 1 1)     (0 0 1)                       1:3       78.9  +0.98 +0.96
AlN        (0 0 0 1)   (0 0 1)                       1:9       75.0  -1.57 -1.59
Pt         (1 1 1)     (0 0 1)                      1:12       80.2  +1.80 +1.78
LaAlO3     (0 0 0 1)   (0 0 1)                       1:3       74.4  -1.95 -1.97
substrates that match: 8 of 29, the first 6 shown
```

```
S1487: P1, a b c 9.456 9.458 12.583, angles 82.8 75.3 60.0, from DFT
substrate  face        film plane  cells, film:substrate  area (Å²)  film's strains (%)
SiC        (0 0 0 1)   (0 0 1)                       1:9       73.6  -2.47 -2.52
Al2O3      (0 0 0 1)   (0 0 1)                       1:4       78.1  +0.46 +0.41
SrTiO3     (1 1 1)     (0 0 1)                       1:3       78.9  +0.95 +0.90
AlN        (0 0 0 1)   (0 0 1)                       1:9       75.0  -1.60 -1.65
Pt         (1 1 1)     (0 0 1)                      1:12       80.2  +1.77 +1.72
LaAlO3     (0 0 0 1)   (0 0 1)                       1:3       74.4  -1.97 -2.02
substrates that match: 8 of 29, the first 6 shown
```

Those substrates' conventional cells, in Å, as relaxed in r²SCAN+rVV10:
```
Ge       Fd-3m     5.654 5.654 5.654
GaAs     F-43m     5.649 5.649 5.649
KTaO3    Pm-3m     3.982 3.982 3.982
LiF      Fm-3m     3.977 3.977 3.977
InP      F-43m     5.887 5.887 5.887
ZnO      P6_3mc    3.231 3.231 5.201
MgAl2O4  Fd-3m     8.064 8.064 8.064
NaCl     Fm-3m     5.551 5.551 5.551
AlN      P6_3mc    3.101 3.101 4.969
Au       Fm-3m     4.103 4.103 4.103
MgO      Fm-3m     4.187 4.187 4.187
CaF2     Fm-3m     5.413 5.413 5.413
Si       Fd-3m     5.434 5.434 5.434
TiO2     P4_2/mnm  4.583 4.583 2.951
SiC      P6_3mc    3.074 3.074 10.063
SrTiO3   Pm-3m     3.897 3.897 3.897
Pt       Fm-3m     3.929 3.929 3.929
LaAlO3   R-3c      5.351 5.351 13.075
Al2O3    R-3c      4.750 4.750 12.962
```
